# Fermi surface and conduction: ThMn3Re2, polymorph F1

The bands are VASP's, in r²SCAN, with a Hubbard U where the polymorph has one.

ThMn3Re2 is treated as an alloy, with no charges.

## Fermi surface and conduction of ThMn3Re2 (F1)

The values are those of state F1-1, which stands for the polymorph.

The cell, in Å, is the one relaxed in r²SCAN+rVV10, with 36 atoms. Tensors are in its Cartesian frame.

```
    0.0000     4.6879     0.0000
   -2.1066     0.0000     7.9306
   15.5399    -2.3440     0.0000
```

The density was found in r²SCAN, in VASP, with plane waves to 500 eV on a 7×4×7 mesh. 18 atoms start with a moment (opposed, as in the lowest of the calculated orders), and on the density's mesh the cell ends with 0.02 μB. The moments are kept fully ordered at every temperature. The levels were then calculated on a 12×8×12 mesh, at 320 distinct points, and BoltzTraP2's Fourier series carried them to a 105×63×33 one. All that took 23024 s on 60 CPUs (AMD EPYC). These are the levels of the 8 bands that come nearest to the Fermi level, in eV from VASP's value of it, at the 120 points where one is nearest.

| k | Band 260↑ | Band 261↑ | Band 262↑ | Band 263↑ | Band 260↓ | Band 261↓ | Band 262↓ | Band 263↓ |
| --- | --- | --- | --- | --- | --- | --- | --- | --- |
| (−0.333, 0.125, 0) | −0.058 | 0.000 | 0.042 | 0.057 | −0.164 | −0.056 | 0.023 | 0.121 |
| (−0.083, 0.375, 0) | −0.205 | −0.183 | 0.000 | 0.045 | −0.156 | −0.110 | 0.000 | 0.035 |
| (0.333, 0, 0.083) | −0.084 | 0.011 | 0.051 | 0.087 | −0.098 | −0.071 | 0.000 | 0.095 |
| (0.417, 0.25, 0.083) | −0.009 | 0.033 | 0.103 | 0.167 | −0.022 | 0.000 | 0.056 | 0.107 |
| (0.5, 0.375, 0.083) | −0.022 | 0.059 | 0.119 | 0.191 | 0.000 | 0.028 | 0.111 | 0.182 |
| (0.417, −0.125, 0.083) | −0.041 | 0.000 | 0.045 | 0.128 | −0.060 | −0.034 | 0.044 | 0.139 |
| (−0.333, 0.125, 0.167) | −0.092 | 0.000 | 0.003 | 0.060 | −0.164 | −0.026 | 0.020 | 0.132 |
| (−0.417, 0.25, 0.167) | −0.030 | 0.000 | 0.124 | 0.174 | −0.095 | 0.005 | 0.027 | 0.168 |
| (0.25, −0.25, 0.167) | −0.099 | 0.000 | 0.042 | 0.088 | −0.131 | −0.037 | 0.028 | 0.051 |
| (0.5, 0.125, 0.25) | −0.016 | 0.025 | 0.059 | 0.154 | −0.059 | 0.000 | 0.065 | 0.148 |
| (0.167, 0.25, 0.25) | −0.144 | −0.091 | 0.000 | 0.062 | −0.095 | 0.012 | 0.036 | 0.095 |
| (0.167, 0.375, 0.25) | −0.170 | −0.097 | 0.000 | 0.019 | −0.126 | −0.035 | 0.010 | 0.028 |
| (0.5, 0.5, 0.25) | 0.000 | 0.085 | 0.123 | 0.213 | −0.015 | 0.070 | 0.114 | 0.138 |
| (0.083, −0.375, 0.25) | −0.215 | −0.153 | −0.088 | 0.003 | −0.145 | −0.056 | 0.000 | 0.016 |
| (0.167, 0.5, 0.333) | −0.173 | −0.028 | 0.004 | 0.052 | −0.107 | −0.037 | 0.000 | 0.027 |
| (0.167, 0, 0.417) | −0.051 | 0.000 | 0.017 | 0.062 | −0.054 | −0.009 | 0.009 | 0.140 |
| (0.083, 0.25, 0.417) | −0.211 | −0.135 | −0.008 | 0.004 | −0.150 | −0.043 | 0.000 | 0.065 |
| (0, −0.375, 0.417) | −0.200 | −0.183 | −0.150 | 0.000 | −0.196 | −0.105 | −0.042 | −0.004 |
| (0, −0.125, 0.417) | −0.124 | −0.120 | 0.000 | 0.011 | −0.214 | −0.043 | 0.028 | 0.046 |
| (0.167, 0.25, 0) | −0.149 | −0.073 | −0.009 | 0.132 | −0.120 | 0.001 | 0.013 | 0.084 |
| (0.417, 0.25, 0) | −0.001 | 0.047 | 0.105 | 0.158 | −0.065 | −0.007 | 0.032 | 0.115 |
| (−0.25, 0.125, 0.083) | −0.054 | −0.001 | 0.038 | 0.069 | −0.117 | −0.025 | 0.014 | 0.059 |
| (−0.167, 0.375, 0.083) | −0.151 | −0.096 | 0.001 | 0.083 | −0.116 | −0.053 | 0.041 | 0.053 |
| (0.083, −0.375, 0.083) | −0.202 | −0.176 | −0.003 | 0.010 | −0.152 | −0.095 | −0.001 | 0.025 |
| (−0.333, −0.375, 0.083) | −0.058 | 0.037 | 0.092 | 0.115 | −0.080 | 0.001 | 0.021 | 0.140 |
| (−0.25, −0.125, 0.083) | −0.069 | −0.001 | 0.012 | 0.076 | −0.108 | −0.029 | 0.027 | 0.061 |
| (0.333, 0.5, 0.167) | −0.048 | −0.033 | 0.001 | 0.206 | −0.013 | 0.040 | 0.069 | 0.127 |
| (0.083, −0.25, 0.167) | −0.186 | −0.089 | −0.062 | 0.001 | −0.146 | −0.075 | −0.030 | 0.037 |
| (0, 0, 0.25) | −0.167 | −0.139 | 0.035 | 0.046 | −0.224 | −0.035 | 0.001 | 0.060 |
| (0.083, 0, 0.25) | −0.179 | −0.077 | 0.007 | 0.101 | −0.178 | −0.008 | −0.001 | 0.090 |
| (0.25, 0.25, 0.25) | −0.080 | −0.043 | 0.112 | 0.147 | −0.065 | −0.027 | 0.001 | 0.093 |
| (0.167, 0.5, 0.25) | −0.148 | −0.049 | −0.001 | 0.036 | −0.094 | −0.046 | 0.009 | 0.022 |
| (0.25, −0.125, 0.25) | −0.073 | 0.015 | 0.072 | 0.120 | −0.086 | −0.070 | −0.001 | 0.054 |
| (0.25, 0.125, 0.333) | −0.050 | 0.001 | 0.065 | 0.136 | −0.091 | −0.056 | 0.011 | 0.027 |
| (0.167, 0.25, 0.333) | −0.163 | −0.078 | 0.017 | 0.045 | −0.086 | 0.001 | 0.027 | 0.083 |
| (0.167, 0.375, 0.333) | −0.184 | −0.070 | 0.001 | 0.019 | −0.119 | −0.039 | 0.010 | 0.017 |
| (0.083, −0.375, 0.333) | −0.217 | −0.168 | −0.109 | −0.001 | −0.143 | −0.047 | −0.032 | 0.021 |
| (0.083, −0.125, 0.333) | −0.147 | −0.093 | −0.020 | −0.001 | −0.152 | −0.023 | 0.017 | 0.061 |
| (0.167, 0.5, 0.417) | −0.182 | −0.017 | −0.001 | 0.062 | −0.111 | −0.030 | −0.012 | 0.034 |
| (0.333, 0.125, 0) | −0.078 | 0.002 | 0.027 | 0.084 | −0.106 | −0.055 | 0.054 | 0.096 |
| (−0.167, 0.25, 0) | −0.134 | −0.059 | −0.016 | 0.099 | −0.108 | −0.032 | 0.002 | 0.030 |
| (0.417, 0.125, 0.083) | −0.002 | 0.012 | 0.078 | 0.129 | −0.052 | −0.015 | 0.040 | 0.094 |
| (0.5, 0.125, 0.083) | −0.013 | 0.034 | 0.082 | 0.149 | −0.047 | −0.002 | 0.086 | 0.152 |
| (0.167, −0.25, 0.083) | −0.140 | −0.042 | −0.009 | 0.065 | −0.098 | −0.045 | 0.002 | 0.010 |
| (−0.417, −0.25, 0.083) | −0.008 | 0.035 | 0.123 | 0.163 | −0.084 | −0.002 | 0.017 | 0.126 |
| (0.25, −0.125, 0.083) | −0.050 | 0.003 | 0.072 | 0.102 | −0.112 | −0.036 | −0.002 | 0.060 |
| (0.083, 0.125, 0.167) | −0.270 | −0.063 | 0.024 | 0.078 | −0.131 | −0.026 | −0.002 | 0.072 |
| (0.5, 0.125, 0.167) | −0.013 | 0.027 | 0.076 | 0.149 | −0.059 | 0.002 | 0.070 | 0.155 |
| (0.167, 0.25, 0.167) | −0.142 | −0.092 | −0.002 | 0.087 | −0.104 | 0.017 | 0.029 | 0.103 |
| (0.167, −0.25, 0.167) | −0.158 | −0.012 | 0.002 | 0.031 | −0.084 | −0.054 | −0.006 | 0.015 |
| (−0.417, −0.25, 0.167) | −0.019 | 0.015 | 0.126 | 0.174 | −0.087 | 0.002 | 0.018 | 0.145 |
| (0, −0.125, 0.167) | −0.143 | −0.076 | −0.029 | 0.002 | −0.159 | −0.085 | −0.036 | 0.006 |
| (0.333, 0.5, 0.25) | −0.055 | −0.046 | 0.002 | 0.224 | 0.012 | 0.051 | 0.084 | 0.114 |
| (0.167, −0.25, 0.25) | −0.180 | −0.002 | 0.010 | 0.030 | −0.070 | −0.056 | −0.015 | 0.033 |
| (0, −0.25, 0.417) | −0.218 | −0.077 | −0.013 | −0.004 | −0.192 | −0.073 | −0.051 | 0.002 |
| (0, 0.25, 0.5) | −0.249 | −0.080 | −0.013 | 0.002 | −0.184 | −0.067 | −0.058 | 0.027 |
| (−0.25, 0.125, 0) | −0.045 | −0.003 | 0.063 | 0.083 | −0.118 | −0.026 | 0.004 | 0.059 |
| (−0.333, 0.25, 0) | −0.098 | −0.003 | 0.053 | 0.087 | −0.101 | −0.038 | 0.008 | 0.139 |
| (0.083, 0.5, 0) | −0.205 | −0.193 | −0.003 | 0.077 | −0.142 | −0.119 | −0.011 | 0.045 |
| (0.167, 0.25, 0.083) | −0.150 | −0.082 | −0.003 | 0.116 | −0.113 | 0.014 | 0.019 | 0.102 |
| (0.417, 0.375, 0.083) | −0.003 | 0.038 | 0.141 | 0.169 | −0.007 | 0.046 | 0.089 | 0.148 |
| (−0.25, 0.375, 0.083) | −0.079 | −0.049 | −0.003 | 0.096 | −0.079 | −0.041 | 0.019 | 0.094 |
| (−0.25, 0.5, 0.083) | −0.104 | −0.046 | 0.051 | 0.076 | −0.052 | −0.013 | −0.003 | 0.114 |
| (0.333, −0.25, 0.083) | −0.108 | −0.003 | 0.046 | 0.115 | −0.094 | −0.056 | 0.022 | 0.144 |
| (−0.417, −0.125, 0.083) | −0.032 | 0.003 | 0.062 | 0.128 | −0.083 | −0.033 | 0.022 | 0.094 |
| (0.083, −0.375, 0.167) | −0.209 | −0.161 | −0.050 | 0.010 | −0.148 | −0.075 | 0.003 | 0.018 |
| (0.333, −0.375, 0.167) | −0.069 | −0.042 | 0.027 | 0.138 | −0.059 | −0.003 | 0.067 | 0.132 |
| (0.25, −0.125, 0.167) | −0.063 | 0.012 | 0.076 | 0.104 | −0.098 | −0.054 | −0.003 | 0.060 |
| (−0.417, −0.125, 0.167) | −0.047 | −0.003 | 0.065 | 0.127 | −0.084 | −0.017 | 0.021 | 0.111 |
| (0, 0.125, 0.25) | −0.277 | −0.134 | 0.031 | 0.087 | −0.149 | −0.031 | −0.003 | 0.005 |
| (0.083, 0.375, 0.25) | −0.212 | −0.173 | −0.041 | 0.039 | −0.169 | −0.093 | 0.003 | 0.053 |
| (0.25, 0.375, 0.333) | −0.119 | −0.034 | 0.060 | 0.131 | −0.045 | −0.003 | 0.018 | 0.053 |
| (0.25, 0.5, 0.333) | −0.130 | −0.069 | 0.013 | 0.178 | −0.035 | −0.006 | 0.003 | 0.061 |
| (0.333, 0.5, 0.333) | −0.057 | −0.051 | 0.003 | 0.238 | 0.021 | 0.061 | 0.089 | 0.107 |
| (0, 0.5, 0.5) | −0.254 | −0.177 | −0.173 | 0.003 | −0.224 | −0.014 | 0.006 | 0.009 |
| (−0.417, 0.25, 0) | −0.051 | −0.004 | 0.101 | 0.160 | −0.093 | 0.007 | 0.058 | 0.210 |
| (0.083, 0.375, 0) | −0.218 | −0.179 | −0.010 | 0.089 | −0.161 | −0.113 | 0.004 | 0.045 |
| (0.5, 0.375, 0) | −0.004 | 0.046 | 0.099 | 0.202 | −0.010 | 0.031 | 0.106 | 0.189 |
| (0.417, 0.5, 0) | 0.019 | 0.045 | 0.137 | 0.162 | −0.004 | 0.054 | 0.073 | 0.148 |
| (−0.333, 0.125, 0.083) | −0.069 | −0.004 | 0.024 | 0.050 | −0.165 | −0.032 | 0.013 | 0.129 |
| (−0.333, 0.25, 0.083) | −0.078 | −0.004 | 0.044 | 0.075 | −0.099 | −0.040 | 0.015 | 0.134 |
| (−0.417, 0, 0.167) | −0.046 | 0.030 | 0.039 | 0.086 | −0.056 | −0.032 | −0.004 | 0.067 |
| (0.5, −0.125, 0.167) | −0.022 | 0.024 | 0.050 | 0.158 | −0.052 | −0.004 | 0.069 | 0.144 |
| (0.167, 0.125, 0.25) | −0.120 | −0.024 | 0.004 | 0.084 | −0.102 | 0.020 | 0.054 | 0.111 |
| (0.083, −0.25, 0.25) | −0.178 | −0.102 | −0.085 | 0.004 | −0.150 | −0.054 | −0.023 | 0.012 |
| (0, −0.125, 0.333) | −0.099 | −0.098 | −0.027 | −0.006 | −0.207 | −0.056 | 0.004 | 0.039 |
| (0.167, 0.375, 0.417) | −0.201 | −0.044 | −0.004 | 0.027 | −0.112 | −0.045 | 0.009 | 0.013 |
| (0.417, 0, 0) | −0.027 | 0.005 | 0.044 | 0.079 | −0.074 | −0.012 | 0.049 | 0.066 |
| (0, 0, 0.083) | −0.205 | −0.107 | −0.005 | 0.037 | −0.156 | −0.078 | −0.038 | 0.053 |
| (0, −0.25, 0.083) | −0.200 | −0.082 | −0.060 | 0.005 | −0.152 | −0.106 | −0.038 | 0.012 |
| (0.5, 0.375, 0.167) | −0.053 | 0.070 | 0.139 | 0.185 | −0.005 | 0.031 | 0.114 | 0.175 |
| (0, −0.25, 0.25) | −0.167 | −0.082 | −0.059 | −0.042 | −0.185 | −0.069 | −0.064 | 0.005 |
| (0.083, −0.125, 0.25) | −0.164 | −0.080 | −0.027 | −0.005 | −0.152 | −0.034 | −0.020 | 0.058 |
| (0.167, 0.125, 0.333) | −0.104 | −0.056 | 0.040 | 0.067 | −0.094 | 0.005 | 0.052 | 0.128 |
| (0.167, 0.25, 0.417) | −0.185 | −0.056 | 0.026 | 0.050 | −0.078 | −0.017 | 0.005 | 0.070 |
| (0.167, 0.5, 0) | −0.128 | −0.081 | −0.006 | 0.033 | −0.064 | −0.053 | −0.047 | 0.087 |
| (0.333, 0.5, 0) | −0.025 | 0.006 | 0.035 | 0.159 | −0.070 | 0.022 | 0.029 | 0.146 |
| (−0.417, 0.25, 0.083) | −0.040 | −0.006 | 0.116 | 0.167 | −0.098 | 0.006 | 0.042 | 0.191 |
| (−0.333, 0.375, 0.083) | −0.055 | −0.011 | 0.058 | 0.124 | −0.083 | −0.019 | 0.006 | 0.136 |
| (−0.417, −0.375, 0.083) | 0.006 | 0.081 | 0.092 | 0.180 | −0.064 | 0.037 | 0.073 | 0.136 |
| (−0.25, −0.25, 0.083) | −0.092 | −0.024 | 0.006 | 0.102 | −0.098 | −0.050 | 0.050 | 0.094 |
| (−0.333, −0.125, 0.083) | −0.097 | −0.006 | 0.013 | 0.071 | −0.138 | −0.040 | 0.045 | 0.110 |
| (−0.417, 0.125, 0.167) | −0.043 | −0.006 | 0.064 | 0.128 | −0.083 | −0.010 | 0.022 | 0.110 |
| (−0.333, 0.5, 0.167) | −0.016 | 0.033 | 0.098 | 0.117 | −0.079 | 0.006 | 0.015 | 0.154 |
| (0, −0.375, 0.167) | −0.248 | −0.185 | −0.029 | 0.006 | −0.213 | −0.091 | −0.016 | 0.033 |
| (0.333, 0.25, 0.25) | −0.072 | 0.013 | 0.108 | 0.118 | −0.090 | 0.006 | 0.049 | 0.078 |
| (0, −0.375, 0.25) | −0.222 | −0.188 | −0.077 | −0.011 | −0.216 | −0.064 | −0.014 | 0.006 |
| (0.167, −0.375, 0.25) | −0.163 | −0.026 | −0.007 | 0.017 | −0.096 | −0.059 | 0.006 | 0.023 |
| (0.083, 0.375, 0.333) | −0.200 | −0.168 | −0.089 | 0.023 | −0.164 | −0.089 | −0.006 | 0.046 |
| (0.25, −0.125, 0.333) | −0.068 | 0.011 | 0.069 | 0.133 | −0.092 | −0.063 | 0.006 | 0.039 |
| (0.083, −0.375, 0.417) | −0.206 | −0.193 | −0.123 | 0.006 | −0.146 | −0.069 | −0.027 | 0.030 |
| (0.083, 0.25, 0) | −0.231 | −0.097 | −0.035 | 0.077 | −0.134 | −0.097 | −0.007 | 0.059 |
| (−0.167, 0.25, 0.083) | −0.140 | −0.066 | −0.016 | 0.124 | −0.121 | −0.015 | 0.007 | 0.056 |
| (0.083, 0.5, 0.083) | −0.211 | −0.183 | 0.007 | 0.027 | −0.145 | −0.109 | −0.011 | 0.041 |
| (0.417, 0.125, 0.167) | −0.011 | 0.007 | 0.102 | 0.114 | −0.062 | 0.015 | 0.059 | 0.102 |
| (0.333, 0.25, 0.167) | −0.071 | 0.030 | 0.096 | 0.119 | −0.084 | −0.007 | 0.033 | 0.097 |
| (0.417, 0.375, 0.167) | −0.030 | 0.050 | 0.144 | 0.178 | −0.007 | 0.054 | 0.117 | 0.156 |
| (0.5, 0.5, 0.167) | 0.007 | 0.080 | 0.123 | 0.203 | −0.021 | 0.076 | 0.113 | 0.142 |
| (0.333, −0.25, 0.167) | −0.117 | 0.007 | 0.043 | 0.130 | −0.086 | −0.065 | 0.038 | 0.145 |
| (0.417, −0.125, 0.167) | −0.072 | 0.010 | 0.051 | 0.130 | −0.071 | −0.007 | 0.052 | 0.131 |

For the density VASP printed:

```
       N       E                     dE             d eps       ncg     rms          rms(c)
DAV:   1     0.151667823815E+05    0.15167E+05   -0.22257E+05 89625   0.244E+03
DAV:   2     0.217208649255E+04   -0.12995E+05   -0.12586E+05111660   0.125E+03
DAV:   3    -0.859378598285E+03   -0.30315E+04   -0.28835E+04145035   0.876E+02
DAV:   4    -0.140743785111E+04   -0.54806E+03   -0.47888E+03149610   0.475E+02
DAV:   5    -0.160228351530E+04   -0.19485E+03   -0.18110E+03151200   0.260E+02
DAV:   6    -0.166549293106E+04   -0.63209E+02   -0.60191E+02151200   0.187E+02    0.234E+02
DAV:   7    -0.138778627079E+04    0.27771E+03   -0.64532E+02135990   0.218E+02    0.147E+02
DAV:   8    -0.140969818811E+04   -0.21912E+02   -0.29475E+02151005   0.173E+02    0.174E+02
DAV:   9    -0.139105936305E+04    0.18639E+02   -0.18511E+02142185   0.134E+02    0.932E+01
DAV:  10    -0.139568122855E+04   -0.46219E+01   -0.16073E+02143985   0.109E+02    0.567E+01
DAV:  11    -0.138661924984E+04    0.90620E+01   -0.98370E+01140310   0.121E+02    0.478E+01
DAV:  12    -0.138135772210E+04    0.52615E+01   -0.42657E+01141060   0.668E+01    0.292E+01
DAV:  13    -0.138112796250E+04    0.22976E+00   -0.86874E+00142515   0.302E+01    0.214E+01
DAV:  14    -0.138230816718E+04   -0.11802E+01   -0.63022E+00144120   0.256E+01    0.184E+01
DAV:  15    -0.138246515528E+04   -0.15699E+00   -0.66374E+00139740   0.258E+01    0.110E+01
DAV:  16    -0.138273494317E+04   -0.26979E+00   -0.26413E+00144375   0.174E+01    0.755E+00
DAV:  17    -0.138282093362E+04   -0.85990E-01   -0.98740E-01146595   0.960E+00    0.496E+00
DAV:  18    -0.138296880802E+04   -0.14787E+00   -0.54677E-01150705   0.518E+00    0.437E+00
DAV:  19    -0.138303599696E+04   -0.67189E-01   -0.23710E-01151185   0.330E+00    0.356E+00
DAV:  20    -0.138313760806E+04   -0.10161E+00   -0.37509E-01145545   0.411E+00    0.232E+00
DAV:  21    -0.138319494461E+04   -0.57337E-01   -0.28417E-01143295   0.333E+00    0.165E+00
DAV:  22    -0.138321894602E+04   -0.24001E-01   -0.12433E-01145035   0.273E+00    0.136E+00
DAV:  23    -0.138324171627E+04   -0.22770E-01   -0.15389E-01144300   0.253E+00    0.834E-01
DAV:  24    -0.138325039520E+04   -0.86789E-02   -0.91653E-02145470   0.188E+00    0.499E-01
DAV:  25    -0.138325304596E+04   -0.26508E-02   -0.23415E-02136230   0.134E+00    0.442E-01
DAV:  26    -0.138325376788E+04   -0.72192E-03   -0.10795E-02126765   0.732E-01    0.368E-01
DAV:  27    -0.138325570216E+04   -0.19343E-02   -0.13699E-02129270   0.794E-01    0.220E-01
DAV:  28    -0.138325627972E+04   -0.57756E-03   -0.38777E-03107250   0.534E-01    0.146E-01
DAV:  29    -0.138325644713E+04   -0.16741E-03   -0.11832E-03 88395   0.262E-01    0.109E-01
DAV:  30    -0.138325649576E+04   -0.48630E-04   -0.23283E-03 78300   0.382E-01    0.120E-01
DAV:  31    -0.138325663384E+04   -0.13807E-03   -0.57681E-04 68970   0.285E-01    0.448E-02
DAV:  32    -0.138325661751E+04    0.16326E-04   -0.26581E-04 59595   0.208E-01    0.488E-02
DAV:  33    -0.138325665471E+04   -0.37197E-04   -0.15002E-04 58035   0.170E-01    0.202E-02
DAV:  34    -0.138325670483E+04   -0.50127E-04   -0.47578E-04 68715   0.877E-02    0.695E-02
DAV:  35    -0.138325670861E+04   -0.37726E-05   -0.72774E-05 54180   0.116E-01    0.728E-02
DAV:  36    -0.138325671381E+04   -0.52033E-05   -0.53971E-05 54000   0.708E-02
   1 F= -.13832567E+04 E0= -.13831768E+04  d E =-.159762E+00  mag=    -0.0198
```

### The Fermi surface

Counting the electrons on the fine mesh at 300 K puts the Fermi level +1 meV from VASP's. The sheets are:

| Band | Share of the zone filled | States per eV and cell | Speed (10⁶ m/s) | Width (eV) |
| --- | --- | --- | --- | --- |
| 259↑ | 0.993 | 0.265 | 0.080 | 0.34 |
| 260↑ | 0.906 | 2.41 | 0.10 | 0.40 |
| 261↑ | 0.645 | 4.87 | 0.092 | 0.31 |
| 262↑ | 0.316 | 4.86 | 0.11 | 0.32 |
| 263↑ | 0.082 | 2.16 | 0.11 | 0.28 |
| 264↑ | 0.010 | 0.365 | 0.11 | 0.24 |
| 259↓ | 0.990 | 0.365 | 0.090 | 0.23 |
| 260↓ | 0.932 | 2.03 | 0.084 | 0.28 |
| 261↓ | 0.679 | 5.56 | 0.093 | 0.26 |
| 262↓ | 0.338 | 6.19 | 0.086 | 0.25 |
| 263↓ | 0.089 | 2.60 | 0.089 | 0.26 |
| 264↓ | 0.019 | 0.644 | 0.097 | 0.27 |

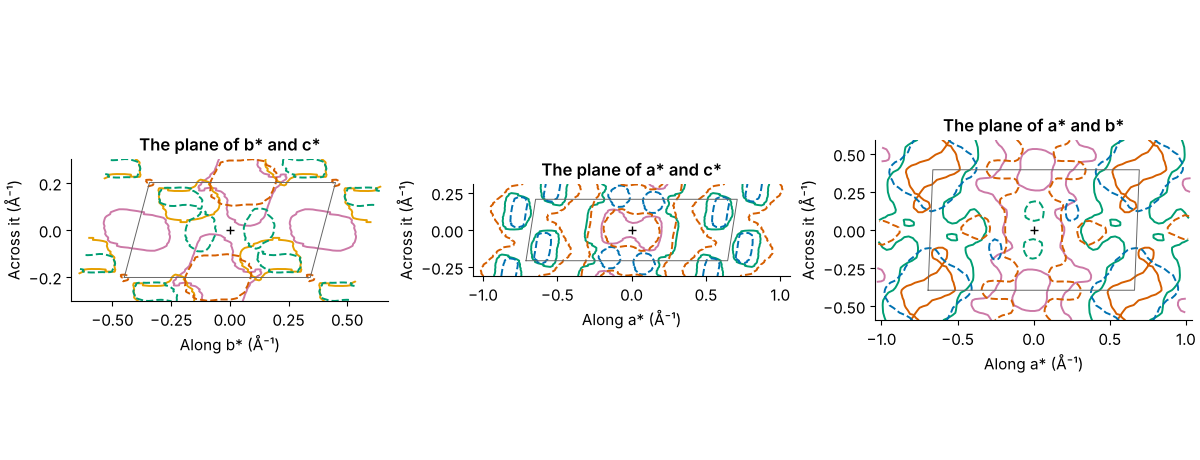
The Fermi surface of ThMn3Re2 (F1), cut by three planes through Γ, which the cross marks. The grey outline is one cell of the reciprocal lattice, whose a*, b* and c* lie along the Cartesian directions (0.15, 0.99, 0.04), (0.00, 0.00, 1.00) and (0.97, 0.00, 0.26). Colours tell neighbouring bands apart, and repeat. Dashed lines are those of spin ↓.

### Conduction

With one time τ between collisions, σ/τ = e² ∑ vv (−∂f/∂E) over a unit volume. At 300 K, in 10¹⁹ S/(m s), it is:

```
    2.882     0.000     0.171
    0.000     3.076     0.000
    0.171     0.000     2.314
```

Each principal value gives a plasma energy ħ√(σ/τε₀). With one free path λ instead, σ/λ is the same sum with each term over its speed. In 10¹⁴ S/m² it is:

```
    2.648     0.000     0.127
    0.000     2.895     0.000
    0.127     0.000     2.294
```

12 bands cross the Fermi level, with 0.90 states per eV and atom and a root mean square speed of 0.096×10⁶ m/s. The unscreened plasma energies along the principal axes are 1.1, 1.2 and 1.2 eV. The product of the resistivity and the free path is 38×10⁻¹⁶ Ω m², the inverse of the mean σ/λ, which is for grains side by side.

| T (K) | Fermi level (meV) | States per eV and atom | σ/τ (S/(m s)) | σ/τ on the coarser mesh | S (μV/K) | S on the coarser mesh |
| --- | --- | --- | --- | --- | --- | --- |
| 300 | +1 | 0.904 | 2.76×10¹⁹ | 1.49×10¹⁹ | −7.1 | −5.5 |
| 600 | −1 | 0.878 | 2.81×10¹⁹ | 1.54×10¹⁹ | −4.6 | −1.9 |
| 900 | −2 | 0.867 | 2.82×10¹⁹ | 1.58×10¹⁹ | −1.0 | +2.8 |

### Limits

With the bands that adjoin them, those at the Fermi level span at least 1.8 eV. A large cell folds its bands, so one band's width doesn't show that the electrons are localised. Two bands touch within 0.1 eV of the Fermi level. The Fourier series rounds that crossing, which tends to make the density of states too high and the speeds too low. Spin–orbit coupling, which is strong on Re and Th, may split bands and reshape the sheets. A mesh twice as coarse, on the same density, changes the mean σ/τ by 46%, and a Fourier series smooths the places where bands cross. Spin–orbit coupling is left out. The time between collisions wasn't calculated, since that needs the coupling to phonons, so no resistivity is predicted. One time for all carriers often gives a metal's Seebeck coefficient the wrong sign.
